# Powder patterns and thermal motion: TlPPo3, polymorph S2

DFT here is VASP in r²SCAN+rVV10.

The nominal charges in TlPPo3 are Tl +1, P +5 and Po -2.

The potential here is PET-MAD (pet-mad-s v1.6.0), an open one that learned r²SCAN and covers these elements. It has no spin–orbit coupling, and no bar covers that. Po is given a mass of 208.98, and the heat and damage of radioactive decay are left out.

A powder pattern is how a laboratory would recognise the phase. The lines' places follow from the cell by Bragg's law, λ = 2d sin θ, and their strengths from the structure factor F = Σ f·exp(−2π² g·U·g)·exp(2πi g·r), summed over the atoms. Here g is the reciprocal vector of length 1/d, r an atom's place, U its tensor of mean square displacements, and f its scattering strength. For X-rays f starts at the atomic number and falls with sin θ/λ, and for neutrons it's a fixed length, which doesn't grow with the atomic number. Both come from standard tables for neutral, natural atoms. The wavelength is set to λ = 1.5406 Å (copper Kα₁) throughout.

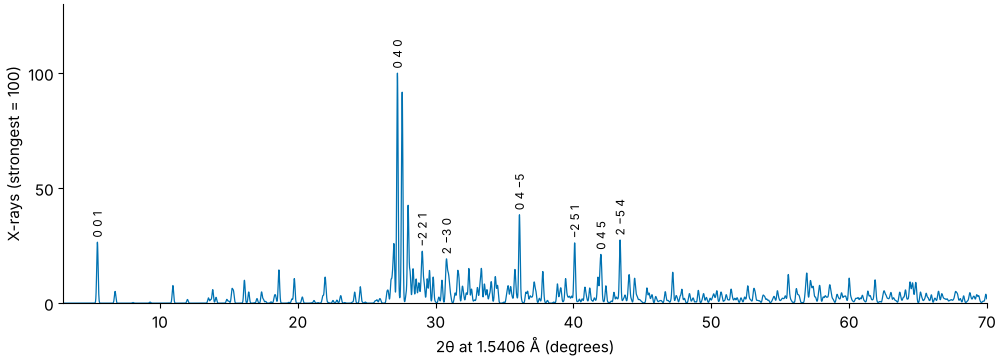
The calculated powder pattern of S2, for X-rays. Lines are given a full width of 0.12°, and some strong peaks are labelled, in the conventional cell of S2, by the reflection that adds the most at their top.

## Polymorph S2

DFT's static cell, in P1, has a = 6.477, b = 13.608 and c = 16.333 Å, with α = 97.9°, β = 90.8° and γ = 103.6°. No thermal expansion could be calculated for it, so that cell is used, and a warm sample's lines would shift.

Its harmonic phonons in PET-MAD aren't all real as interpolated, so no thermal factors are applied, and the lines at high angles are too strong.

### The strongest X-ray line, worked through

For 0 4 0, d = 3.2719 Å, so 2θ = 27.23° and sin θ/λ = 0.1528 per Å. Each element's sum is over its atoms in the calculated cell of 40, and holds their phases.

| Element | f (electrons) | Sum, real part | Imaginary part |
| --- | --- | --- | --- |
| P | 11.55 | 0.013 | 3.215 |
| Tl | 72.67 | −3.062 | 4.261 |
| Po | 74.86 | −13.237 | 15.038 |

Adding f times each sum gives |F| = 1908.1 electrons. The line's strength is |F|² times the number of equivalent reflections, 2, times the Lorentz and polarisation factor (1 + cos²2θ)/(sin²θ·cos θ) = 33.2.

### Lines

From 2θ = 3.1° to 70°, 331 distinct reflections reach 1% of the strongest for X-rays. These are the 150 strongest. Reflections that overlap are listed apart.

| h k l | d (Å) | 2θ (°) | Equivalents | X-ray F (electrons) | X-ray strength (strongest = 100) |
| --- | --- | --- | --- | --- | --- |
| 0 0 1 | 16.1578 | 5.47 | 2 | 191.5 | 26.6 |
| 0 1 0 | 13.0874 | 6.75 | 2 | 103.9 | 5.1 |
| 0 0 2 | 8.0789 | 10.94 | 2 | 207.0 | 7.7 |
| 0 2 −1 | 6.3972 | 13.83 | 2 | 229.9 | 5.9 |
| −1 1 1 | 5.8138 | 15.23 | 2 | 248.4 | 5.7 |
| 1 0 1 | 5.7687 | 15.35 | 2 | 191.8 | 3.3 |
| 0 2 −2 | 5.4900 | 16.13 | 2 | 349.8 | 10.0 |
| 0 0 3 | 5.3859 | 16.45 | 2 | 249.6 | 4.9 |
| 1 1 −1 | 5.0998 | 17.37 | 2 | 261.0 | 4.8 |
| −1 2 1 | 4.8411 | 18.31 | 2 | 199.9 | 2.5 |
| 1 1 1 | 4.8186 | 18.40 | 2 | 210.6 | 2.8 |
| 0 2 2 | 4.7581 | 18.63 | 2 | 485.7 | 14.3 |
| 0 2 −3 | 4.4910 | 19.75 | 2 | 446.5 | 10.7 |
| 0 3 0 | 4.3625 | 20.34 | 2 | 216.8 | 2.4 |
| 0 0 4 | 4.0394 | 21.99 | 2 | 424.7 | 7.8 |
| 0 1 −4 | 4.0282 | 22.05 | 2 | 276.3 | 3.3 |
| 1 2 1 | 3.8415 | 23.13 | 2 | 256.1 | 2.5 |
| 0 2 −4 | 3.6849 | 24.13 | 2 | 368.4 | 4.8 |
| 0 3 2 | 3.6247 | 24.54 | 2 | 456.5 | 7.1 |
| −1 1 4 | 3.3642 | 26.47 | 2 | 376.2 | 4.1 |
| 1 1 −4 | 3.3525 | 26.57 | 2 | 399.4 | 4.6 |
| 1 0 4 | 3.3276 | 26.77 | 2 | 571.4 | 9.3 |
| 1 −2 4 | 3.3139 | 26.88 | 2 | 610.9 | 10.5 |
| 0 4 −1 | 3.3014 | 26.99 | 2 | 934.9 | 24.5 |
| 0 4 0 | 3.2719 | 27.23 | 2 | 1908.1 | 100.0 |
| 0 0 5 | 3.2316 | 27.58 | 2 | 1832.5 | 89.8 |
| 0 4 −2 | 3.1986 | 27.87 | 2 | 365.6 | 3.5 |
| −2 1 1 | 3.1831 | 28.01 | 2 | 1276.2 | 42.1 |
| 2 −1 1 | 3.1672 | 28.15 | 2 | 688.1 | 12.1 |
| 2 0 0 | 3.1445 | 28.36 | 2 | 676.6 | 11.5 |
| 1 −4 2 | 3.1361 | 28.44 | 2 | 356.5 | 3.2 |
| 0 4 1 | 3.1198 | 28.59 | 2 | 627.9 | 9.8 |
| −1 4 1 | 3.1029 | 28.75 | 2 | 372.3 | 3.4 |
| 1 3 1 | 3.0989 | 28.79 | 2 | 355.2 | 3.1 |
| −1 3 3 | 3.0942 | 28.83 | 2 | 338.6 | 2.8 |
| 0 2 −5 | 3.0806 | 28.96 | 2 | 554.9 | 7.4 |
| −2 2 1 | 3.0718 | 29.05 | 2 | 880.5 | 18.6 |
| 2 0 1 | 3.0594 | 29.17 | 2 | 515.1 | 6.3 |
| 0 1 5 | 3.0363 | 29.39 | 2 | 666.1 | 10.4 |
| −2 1 2 | 3.0193 | 29.56 | 2 | 784.0 | 14.2 |
| 2 −1 2 | 2.9924 | 29.83 | 2 | 662.6 | 9.9 |
| 1 0 −5 | 2.9315 | 30.47 | 2 | 621.6 | 8.4 |
| −2 2 2 | 2.9069 | 30.73 | 2 | 414.2 | 3.6 |
| 2 1 0 | 2.9039 | 30.77 | 2 | 539.2 | 6.2 |
| 2 −3 0 | 2.9007 | 30.80 | 2 | 527.0 | 5.9 |
| 1 −1 5 | 2.9003 | 30.80 | 2 | 378.4 | 3.0 |
| 2 1 −1 | 2.8968 | 30.84 | 2 | 475.8 | 4.8 |
| 0 4 2 | 2.8900 | 30.92 | 2 | 650.1 | 8.9 |
| 2 −3 1 | 2.8816 | 31.01 | 2 | 486.5 | 4.9 |
| 1 1 −5 | 2.8731 | 31.10 | 2 | 349.2 | 2.5 |
| 1 −2 5 | 2.8430 | 31.44 | 2 | 391.4 | 3.1 |
| −2 3 1 | 2.8292 | 31.60 | 2 | 779.4 | 12.1 |
| 2 1 1 | 2.8210 | 31.69 | 2 | 574.6 | 6.6 |
| 1 0 5 | 2.8203 | 31.70 | 2 | 397.7 | 3.1 |
| 0 3 −5 | 2.7985 | 31.95 | 2 | 506.3 | 5.0 |
| −2 1 3 | 2.7913 | 32.04 | 2 | 376.6 | 2.8 |
| 2 −3 2 | 2.7771 | 32.21 | 2 | 363.9 | 2.5 |
| 2 −1 3 | 2.7595 | 32.42 | 2 | 892.3 | 15.1 |
| 0 4 −4 | 2.7450 | 32.59 | 2 | 445.7 | 3.7 |
| 1 2 4 | 2.7090 | 33.04 | 2 | 460.4 | 3.8 |
| 1 3 −4 | 2.7086 | 33.04 | 2 | 392.3 | 2.8 |
| 1 2 −5 | 2.6959 | 33.20 | 2 | 524.7 | 4.9 |
| 1 −4 4 | 2.6869 | 33.32 | 2 | 602.2 | 6.5 |
| −2 3 2 | 2.6854 | 33.34 | 2 | 674.7 | 8.1 |
| 1 −3 5 | 2.6704 | 33.53 | 2 | 433.4 | 3.3 |
| 2 1 2 | 2.6688 | 33.55 | 2 | 538.5 | 5.1 |
| −1 2 5 | 2.6551 | 33.73 | 2 | 560.3 | 5.4 |
| 2 1 −3 | 2.6414 | 33.91 | 2 | 443.6 | 3.4 |
| 0 4 3 | 2.6318 | 34.04 | 2 | 619.8 | 6.5 |
| 2 −3 3 | 2.6121 | 34.30 | 2 | 474.4 | 3.8 |
| 2 2 −1 | 2.6089 | 34.35 | 2 | 711.5 | 8.4 |
| 2 −4 0 | 2.5985 | 34.49 | 2 | 388.4 | 2.5 |
| 2 −4 1 | 2.5967 | 34.51 | 2 | 526.0 | 4.6 |
| 2 2 −2 | 2.5499 | 35.17 | 2 | 496.5 | 3.9 |
| −2 1 4 | 2.5428 | 35.27 | 2 | 622.1 | 6.1 |
| 2 2 1 | 2.5305 | 35.44 | 2 | 570.6 | 5.1 |
| 2 −1 4 | 2.5107 | 35.73 | 2 | 696.8 | 7.4 |
| 2 −2 4 | 2.5075 | 35.78 | 2 | 749.8 | 8.6 |
| 0 4 −5 | 2.4869 | 36.09 | 2 | 1602.4 | 38.4 |
| 1 3 −5 | 2.4565 | 36.55 | 2 | 421.5 | 2.6 |
| 2 1 −4 | 2.4478 | 36.68 | 2 | 588.2 | 5.0 |
| −2 4 2 | 2.4205 | 37.11 | 2 | 437.6 | 2.7 |
| 2 −3 4 | 2.4174 | 37.16 | 2 | 687.0 | 6.6 |
| 2 2 2 | 2.4093 | 37.29 | 2 | 462.0 | 3.0 |
| 0 4 4 | 2.3790 | 37.78 | 2 | 958.2 | 12.4 |
| 2 3 −1 | 2.3165 | 38.84 | 2 | 797.3 | 8.1 |
| −2 1 5 | 2.3024 | 39.09 | 2 | 583.5 | 4.3 |
| 0 2 −7 | 2.2834 | 39.43 | 2 | 601.4 | 4.5 |
| 2 3 −2 | 2.2831 | 39.44 | 2 | 690.2 | 5.9 |
| −2 5 1 | 2.2481 | 40.08 | 2 | 1124.6 | 15.0 |
| 2 1 −5 | 2.2466 | 40.10 | 2 | 630.7 | 4.7 |
| 0 4 −6 | 2.2455 | 40.13 | 2 | 591.3 | 4.1 |
| 2 3 1 | 2.2454 | 40.13 | 2 | 629.7 | 4.7 |
| 2 3 −3 | 2.2086 | 40.83 | 2 | 686.1 | 5.4 |
| 2 −5 3 | 2.1900 | 41.19 | 2 | 714.5 | 5.7 |
| −2 5 2 | 2.1599 | 41.79 | 2 | 962.7 | 10.0 |
| 2 3 2 | 2.1525 | 41.94 | 2 | 1005.4 | 10.9 |
| 0 4 5 | 2.1484 | 42.02 | 2 | 1235.4 | 16.3 |
| 0 6 −3 | 2.1324 | 42.35 | 2 | 741.3 | 5.8 |
| 2 3 −4 | 2.1043 | 42.95 | 2 | 492.0 | 2.5 |
| −2 1 6 | 2.0839 | 43.39 | 2 | 883.9 | 7.8 |
| 0 2 7 | 2.0839 | 43.39 | 2 | 870.6 | 7.5 |
| 2 −5 4 | 2.0837 | 43.39 | 2 | 1032.8 | 10.6 |
| 2 −2 6 | 2.0677 | 43.74 | 2 | 554.9 | 3.0 |
| 2 −1 6 | 2.0574 | 43.97 | 2 | 611.9 | 3.6 |
| 2 1 −6 | 2.0541 | 44.05 | 2 | 1007.8 | 9.8 |
| 2 3 3 | 2.0371 | 44.44 | 2 | 761.5 | 5.5 |
| 2 4 0 | 2.0370 | 44.44 | 2 | 591.8 | 3.3 |
| 2 0 6 | 1.9990 | 45.33 | 2 | 732.0 | 4.8 |
| −2 6 1 | 1.9926 | 45.48 | 2 | 553.1 | 2.7 |
| 2 3 −5 | 1.9830 | 45.72 | 2 | 592.6 | 3.1 |
| −2 3 6 | 1.9236 | 47.21 | 2 | 1036.1 | 8.8 |
| −2 5 4 | 1.9234 | 47.22 | 2 | 583.8 | 2.8 |
| 2 4 −4 | 1.9146 | 47.45 | 2 | 539.7 | 2.4 |
| 2 −6 4 | 1.8985 | 47.87 | 2 | 682.3 | 3.7 |
| 2 3 −6 | 1.8555 | 49.06 | 2 | 669.2 | 3.4 |
| 2 −7 2 | 1.8085 | 50.42 | 2 | 635.6 | 2.9 |
| 0 2 −9 | 1.7993 | 50.69 | 2 | 661.7 | 3.1 |
| −2 7 1 | 1.7747 | 51.45 | 2 | 683.2 | 3.2 |
| 2 5 −4 | 1.7369 | 52.65 | 2 | 704.1 | 3.2 |
| −2 7 2 | 1.7232 | 53.10 | 2 | 690.4 | 3.0 |
| 2 −1 8 | 1.7038 | 53.76 | 2 | 642.3 | 2.5 |
| −2 5 6 | 1.6738 | 54.80 | 2 | 794.9 | 3.7 |
| 0 8 −1 | 1.6518 | 55.59 | 2 | 1258.5 | 9.0 |
| 0 8 0 | 1.6359 | 56.18 | 2 | 772.2 | 3.3 |
| 0 0 10 | 1.6158 | 56.94 | 2 | 1409.5 | 10.7 |
| 4 −2 1 | 1.6090 | 57.21 | 2 | 1105.3 | 6.5 |
| 4 −3 0 | 1.6066 | 57.30 | 2 | 811.2 | 3.5 |
| −4 1 1 | 1.6041 | 57.40 | 2 | 790.6 | 3.3 |
| −4 2 2 | 1.5915 | 57.89 | 2 | 759.9 | 3.0 |
| 2 −2 9 | 1.5740 | 58.60 | 2 | 1062.5 | 5.7 |
| 2 −1 9 | 1.5616 | 59.11 | 2 | 712.5 | 2.5 |
| 0 8 −5 | 1.5533 | 59.46 | 2 | 763.4 | 2.8 |
| 0 4 −10 | 1.5403 | 60.01 | 2 | 1468.2 | 10.3 |
| 4 1 0 | 1.5186 | 60.96 | 2 | 754.8 | 2.6 |
| −4 2 4 | 1.5097 | 61.36 | 2 | 874.3 | 3.5 |
| 0 8 −6 | 1.4981 | 61.89 | 2 | 1089.6 | 5.3 |
| 2 6 3 | 1.4977 | 61.90 | 2 | 742.2 | 2.5 |
| 2 −5 9 | 1.4836 | 62.56 | 2 | 960.2 | 4.0 |
| 4 −6 1 | 1.4514 | 64.11 | 2 | 861.1 | 3.1 |
| 0 8 4 | 1.4450 | 64.43 | 2 | 1293.2 | 6.8 |
| 4 −3 5 | 1.4415 | 64.60 | 2 | 924.1 | 3.5 |
| 4 2 1 | 1.4364 | 64.86 | 2 | 860.7 | 3.0 |
| 2 −9 4 | 1.4303 | 65.17 | 2 | 821.0 | 2.7 |
| 2 −6 9 | 1.4220 | 65.60 | 2 | 920.1 | 3.3 |
| 2 7 2 | 1.4047 | 66.51 | 2 | 897.2 | 3.1 |
| 4 2 −4 | 1.4007 | 66.72 | 2 | 866.6 | 2.8 |
| −4 6 3 | 1.3823 | 67.73 | 2 | 801.2 | 2.4 |
| 4 −2 6 | 1.3797 | 67.88 | 2 | 868.2 | 2.8 |
| 0 4 10 | 1.3718 | 68.32 | 2 | 812.7 | 2.4 |

## Limits

Texture, absorption, anomalous scattering and diffuse scattering are left out. The peaks' angles have no error bar, since PET-MAD's relaxed structure is too far from DFT's for their lines to be compared. No thermal factors or expansion could be calculated for S2, since too many of its interpolated phonons in PET-MAD are imaginary. No neutron scattering length is tabulated for Po in pymatgen, so there is no neutron pattern.

Further known sources of error: an incomplete relaxation.
